# The orderings of Ca2Sn5I2O6 on framework F1

The nominal charges in Ca2Sn5I2O6 are Ca +2, Sn +2, I -1 and O -2. This lists ways in which its elements can be arranged on one framework, each relaxed, atoms and cell together. These energies come from a learned interatomic potential, not from DFT, and are for static structures at zero pressure.

Framework F1 was taken from state S4. In its cell of 60 atoms, Ca and Sn share sites, which gives 3108105 arrangements. With the shared sites taken as alike it has space group P212121, and 4 symmetry operations map the cell on itself. 1535 distinct ones were relaxed. A lattice cluster expansion proposed most of them, by importance sampling, but every energy is the potential's own. In 132 the atoms left the framework as they relaxed.

The mean cell, in Å and degrees: a 9.600, b 10.818, c 12.964, α 89.8, β 89.6, γ 89.9
Its other atoms, in fractional coordinates:
I 0.260 0.763 0.876
I 0.750 0.728 0.129
I 0.741 0.279 0.630
I 0.237 0.220 0.368
I 0.142 0.999 0.625
I 0.641 0.498 0.377
I 0.364 0.996 0.115
I 0.863 0.501 0.880
O 0.875 0.776 0.686
O 0.618 0.230 0.190
O 0.123 0.272 0.811
O 0.381 0.732 0.316
O 0.658 0.777 0.540
O 0.838 0.217 0.044
O 0.339 0.282 0.954
O 0.162 0.719 0.459
O 0.140 0.730 0.164
O 0.645 0.771 0.836
O 0.855 0.223 0.340
O 0.357 0.274 0.659
O 0.291 0.519 0.193
O 0.209 0.485 0.692
O 0.707 0.014 0.300
O 0.790 0.986 0.812
O 0.933 0.596 0.536
O 0.565 0.405 0.033
O 0.067 0.097 0.965
O 0.435 0.908 0.469
O 0.544 0.966 0.675
O 0.958 0.031 0.174
O 0.460 0.471 0.823
O 0.048 0.536 0.324
The shared sites:
1 0.453 0.126 0.570
2 0.948 0.366 0.426
3 0.553 0.623 0.925
4 0.049 0.873 0.074
5 0.896 0.170 0.874
6 0.603 0.829 0.375
7 0.104 0.669 0.626
8 0.395 0.329 0.125
9 0.709 0.060 0.126
10 0.215 0.441 0.876
11 0.288 0.559 0.384
12 0.787 0.943 0.621
13 0.138 0.306 0.652
14 0.368 0.697 0.156
15 0.867 0.806 0.847
16 0.633 0.193 0.348
17 0.546 0.310 0.893
18 0.952 0.690 0.394
19 0.454 0.809 0.607
20 0.040 0.193 0.104
21 0.079 0.543 0.165
22 0.429 0.462 0.660
23 0.923 0.037 0.334
24 0.573 0.957 0.836
25 0.250 0.126 0.874
26 0.252 0.876 0.380
27 0.752 0.627 0.627
28 0.746 0.378 0.125

Each line gives the elements on the shared sites in that order, the space group before relaxing if it isn't P1, the number of arrangements that symmetry makes the same as this one, the relaxed volume in Å³/atom, and the energy in meV per atom above the lowest state of Ca2Sn5I2O6 that the search found. These are the 100 lowest of the 1535, in no order.

Ca Sn Ca Ca Ca Ca Ca Ca Sn Sn Sn Sn Sn Sn Sn Sn Sn Sn Sn Sn Sn Sn Sn Ca Sn Sn Sn Sn, ×4, 21.19, +25.6
Ca Ca Ca Ca Ca Ca Ca Sn Sn Sn Sn Sn Sn Sn Sn Sn Sn Sn Sn Sn Ca Sn Sn Sn Sn Sn Sn Sn, ×4, 21.18, +25.1
Ca Ca Ca Sn Ca Sn Ca Ca Sn Sn Ca Ca Sn Sn Sn Sn Sn Sn Sn Sn Sn Sn Sn Sn Sn Sn Sn Sn, ×4, 21.65, +24.8
Ca Ca Ca Sn Ca Sn Ca Ca Ca Sn Sn Sn Sn Sn Sn Sn Sn Sn Sn Sn Sn Sn Sn Sn Sn Ca Sn Sn, ×4, 21.51, +27.8
Ca Ca Sn Ca Sn Ca Ca Ca Sn Ca Ca Sn Sn Sn Sn Sn Sn Sn Sn Sn Sn Sn Sn Sn Sn Sn Sn Sn, ×4, 21.59, +23.5
Ca Ca Sn Ca Ca Ca Ca Ca Sn Sn Sn Sn Sn Sn Sn Sn Sn Sn Sn Sn Sn Sn Sn Sn Ca Sn Sn Sn, ×4, 21.23, +21.7
Sn Ca Ca Ca Sn Ca Ca Ca Ca Sn Sn Sn Sn Sn Sn Sn Sn Sn Sn Sn Sn Sn Sn Sn Ca Sn Sn Sn, ×4, 21.62, +24.5
Ca Sn Ca Ca Sn Ca Ca Ca Ca Ca Sn Sn Sn Sn Sn Sn Sn Sn Sn Sn Sn Sn Sn Sn Sn Sn Sn Sn, ×4, 21.60, +25.1
Ca Ca Ca Sn Sn Ca Ca Ca Ca Sn Sn Sn Sn Sn Sn Sn Sn Sn Sn Sn Sn Sn Sn Sn Sn Ca Sn Sn, ×4, 21.45, +28.1
Ca Ca Sn Ca Ca Ca Ca Ca Sn Sn Sn Sn Sn Sn Sn Sn Sn Sn Sn Sn Sn Ca Sn Sn Sn Sn Sn Sn, ×4, 21.19, +26.2
Ca Sn Ca Ca Ca Sn Ca Ca Ca Ca Sn Sn Sn Sn Sn Sn Sn Sn Sn Sn Sn Sn Sn Sn Sn Sn Sn Sn, ×4, 21.63, +21.6
Sn Sn Ca Ca Ca Ca Ca Sn Sn Ca Ca Ca Sn Sn Sn Sn Sn Sn Sn Sn Sn Sn Sn Sn Sn Sn Sn Sn, ×4, 21.80, +28.7
Ca Ca Ca Ca Sn Ca Ca Ca Sn Sn Sn Sn Sn Sn Sn Sn Sn Sn Sn Sn Ca Sn Sn Sn Sn Sn Sn Sn, ×4, 21.15, +26.3
Ca Ca Ca Ca Sn Ca Ca Sn Sn Sn Ca Ca Sn Sn Sn Sn Sn Sn Sn Sn Sn Sn Sn Sn Sn Sn Sn Sn, P21, ×2, 21.59, +20.4
Ca Ca Sn Ca Ca Ca Ca Ca Sn Sn Sn Sn Sn Sn Ca Sn Sn Sn Sn Sn Sn Sn Sn Sn Sn Sn Sn Sn, ×4, 21.53, +28.3
Ca Sn Ca Ca Ca Ca Ca Sn Ca Sn Ca Sn Sn Sn Sn Sn Sn Sn Sn Sn Sn Sn Sn Sn Sn Sn Sn Sn, ×4, 21.54, +24.9
Sn Ca Ca Ca Ca Sn Ca Ca Ca Sn Sn Ca Sn Sn Sn Sn Sn Sn Sn Sn Sn Sn Sn Sn Sn Sn Sn Sn, ×4, 21.59, +19.9
Ca Sn Ca Sn Ca Ca Ca Ca Ca Ca Sn Sn Sn Sn Sn Sn Sn Sn Sn Sn Sn Sn Sn Sn Sn Sn Sn Sn, ×4, 21.58, +23.1
Ca Sn Ca Ca Ca Sn Ca Ca Ca Sn Ca Sn Sn Sn Sn Sn Sn Sn Sn Sn Sn Sn Sn Sn Sn Sn Sn Sn, ×4, 21.52, +24.8
Ca Ca Ca Ca Sn Ca Sn Ca Sn Sn Ca Sn Sn Sn Sn Sn Sn Sn Sn Sn Sn Sn Sn Sn Sn Sn Ca Sn, ×4, 21.62, +25.7
Sn Ca Ca Ca Ca Ca Ca Ca Ca Sn Sn Sn Sn Sn Sn Sn Sn Sn Sn Sn Sn Sn Sn Sn Sn Sn Sn Sn, ×4, 21.38, +15.1
Ca Ca Ca Ca Ca Ca Sn Sn Ca Sn Sn Ca Sn Sn Sn Sn Sn Sn Sn Sn Sn Sn Sn Sn Sn Sn Sn Sn, P21, ×2, 21.56, +24.9
Ca Sn Sn Ca Ca Ca Ca Ca Ca Sn Sn Ca Sn Sn Sn Sn Sn Sn Sn Sn Sn Sn Sn Sn Sn Sn Sn Sn, P21, ×2, 21.59, +21.4
Ca Ca Ca Ca Sn Ca Ca Ca Sn Sn Ca Sn Sn Sn Sn Sn Sn Sn Sn Sn Sn Sn Sn Sn Sn Sn Sn Sn, ×4, 21.32, +15.4
Ca Ca Ca Ca Ca Sn Ca Sn Sn Sn Ca Ca Sn Sn Sn Sn Sn Sn Sn Sn Sn Sn Sn Sn Sn Sn Sn Sn, ×4, 21.57, +25.5
Ca Ca Sn Ca Ca Ca Sn Ca Ca Sn Sn Ca Sn Sn Sn Sn Sn Sn Sn Sn Sn Sn Sn Sn Sn Sn Sn Sn, ×4, 21.64, +22.7
Ca Sn Ca Ca Ca Sn Ca Ca Ca Sn Sn Ca Sn Sn Sn Sn Sn Sn Sn Sn Sn Sn Sn Sn Sn Sn Sn Sn, ×4, 21.60, +21.0
Sn Ca Ca Ca Ca Ca Ca Sn Ca Sn Ca Sn Sn Sn Sn Sn Sn Sn Sn Sn Sn Sn Sn Sn Sn Sn Sn Sn, ×4, 21.57, +25.4
Ca Ca Ca Ca Sn Ca Sn Ca Ca Sn Ca Sn Sn Sn Sn Sn Sn Sn Sn Sn Sn Sn Sn Sn Sn Sn Sn Sn, P21, ×2, 21.55, +24.1
Ca Ca Ca Sn Sn Ca Ca Ca Sn Ca Ca Sn Sn Sn Sn Sn Sn Sn Sn Sn Sn Sn Sn Sn Sn Sn Sn Sn, ×4, 21.61, +20.7
Ca Ca Ca Sn Ca Ca Ca Ca Sn Sn Sn Sn Sn Sn Sn Sn Sn Sn Sn Sn Sn Sn Sn Sn Ca Sn Sn Sn, ×4, 21.18, +22.5
Ca Ca Ca Ca Ca Ca Sn Sn Ca Sn Ca Sn Sn Sn Sn Sn Sn Sn Sn Sn Sn Sn Sn Sn Sn Sn Sn Sn, ×4, 21.53, +26.3
Ca Ca Ca Sn Ca Ca Sn Ca Ca Ca Sn Sn Sn Sn Sn Sn Sn Sn Sn Sn Sn Sn Sn Sn Sn Sn Sn Sn, ×4, 21.61, +22.3
Ca Ca Ca Ca Ca Ca Ca Ca Sn Sn Sn Sn Sn Sn Sn Sn Sn Sn Sn Sn Sn Sn Sn Sn Sn Sn Sn Sn, P212121, ×1, 21.13, +6.8
Ca Ca Ca Sn Ca Sn Ca Ca Sn Sn Sn Ca Sn Sn Sn Sn Sn Sn Sn Sn Sn Sn Sn Sn Ca Sn Sn Sn, ×4, 21.39, +28.7
Ca Sn Ca Ca Ca Ca Ca Ca Ca Sn Sn Sn Sn Sn Sn Sn Sn Sn Sn Sn Sn Sn Sn Sn Sn Sn Sn Sn, ×4, 21.38, +14.6
Ca Sn Ca Ca Sn Ca Ca Ca Ca Sn Sn Sn Sn Sn Sn Sn Sn Sn Sn Sn Sn Sn Sn Sn Ca Sn Sn Sn, ×4, 21.59, +27.0
Ca Ca Sn Ca Ca Ca Ca Ca Sn Ca Sn Sn Sn Sn Sn Sn Sn Sn Sn Sn Sn Sn Sn Sn Sn Sn Sn Sn, ×4, 21.35, +15.4
Ca Ca Sn Ca Sn Ca Ca Ca Sn Sn Ca Sn Sn Sn Sn Sn Sn Sn Sn Sn Sn Sn Sn Sn Ca Sn Sn Sn, ×4, 21.42, +28.4
Ca Sn Sn Ca Ca Ca Ca Ca Ca Ca Sn Sn Sn Sn Sn Sn Sn Sn Sn Sn Sn Sn Sn Sn Sn Sn Sn Sn, ×4, 21.60, +22.7
Ca Ca Ca Ca Sn Ca Ca Ca Sn Sn Sn Sn Sn Sn Sn Sn Sn Sn Sn Sn Sn Sn Sn Sn Ca Sn Sn Sn, ×4, 21.24, +20.4
Sn Sn Ca Ca Ca Ca Ca Ca Sn Ca Sn Ca Sn Sn Sn Sn Sn Sn Sn Sn Sn Sn Sn Sn Sn Sn Sn Sn, ×4, 21.59, +21.8
Ca Ca Ca Ca Sn Ca Ca Sn Sn Sn Sn Ca Sn Sn Sn Sn Sn Sn Sn Sn Sn Sn Sn Sn Ca Sn Sn Sn, ×4, 21.53, +25.4
Ca Ca Ca Ca Ca Ca Ca Sn Sn Sn Sn Sn Sn Sn Sn Sn Sn Sn Sn Sn Sn Sn Sn Sn Ca Sn Sn Sn, ×4, 21.23, +20.7
Ca Ca Ca Ca Ca Ca Sn Ca Sn Sn Sn Sn Sn Sn Sn Sn Sn Sn Sn Sn Sn Sn Sn Ca Sn Sn Sn Sn, ×4, 21.16, +26.3
Ca Ca Ca Ca Ca Ca Sn Sn Sn Ca Sn Sn Sn Sn Sn Sn Sn Sn Sn Sn Sn Sn Sn Sn Sn Sn Sn Ca, ×4, 21.59, +29.1
Ca Sn Ca Ca Ca Ca Sn Ca Sn Ca Sn Ca Sn Sn Sn Sn Sn Sn Sn Sn Sn Sn Sn Sn Sn Sn Sn Sn, ×4, 21.62, +23.1
Ca Sn Ca Ca Ca Ca Sn Ca Sn Sn Ca Sn Sn Sn Sn Sn Sn Sn Sn Sn Sn Sn Sn Sn Ca Sn Sn Sn, ×4, 21.49, +26.6
Sn Ca Ca Sn Ca Ca Ca Ca Ca Sn Ca Sn Sn Sn Sn Sn Sn Sn Sn Sn Sn Sn Sn Sn Sn Sn Sn Sn, ×4, 21.57, +23.4
Ca Sn Ca Ca Ca Ca Ca Ca Sn Sn Sn Sn Sn Sn Sn Sn Sn Sn Sn Sn Sn Sn Sn Sn Ca Sn Sn Sn, ×4, 21.25, +20.8
Ca Sn Ca Ca Sn Ca Ca Ca Sn Ca Ca Sn Sn Sn Sn Sn Sn Sn Sn Sn Sn Sn Sn Sn Sn Sn Sn Sn, ×4, 21.50, +24.3
Ca Ca Sn Ca Sn Ca Ca Ca Ca Ca Sn Sn Sn Sn Sn Sn Sn Sn Sn Sn Sn Sn Sn Sn Sn Sn Sn Sn, ×4, 21.64, +24.9
Sn Ca Ca Ca Ca Ca Ca Sn Sn Sn Ca Sn Ca Sn Sn Sn Sn Sn Sn Sn Sn Sn Sn Sn Sn Sn Sn Sn, ×4, 21.71, +28.1
Ca Ca Ca Ca Ca Sn Sn Ca Sn Ca Sn Ca Sn Sn Sn Sn Sn Sn Sn Sn Sn Sn Sn Sn Sn Sn Sn Sn, ×4, 21.52, +26.0
Sn Ca Sn Ca Ca Sn Ca Ca Sn Ca Ca Ca Sn Sn Sn Sn Sn Sn Sn Sn Sn Sn Sn Sn Sn Sn Sn Sn, ×4, 21.79, +29.5
Sn Sn Ca Ca Ca Ca Sn Ca Sn Ca Ca Ca Sn Sn Sn Sn Sn Sn Sn Sn Sn Sn Sn Sn Sn Sn Sn Sn, ×4, 21.82, +28.2
Sn Ca Ca Ca Ca Ca Ca Ca Sn Sn Sn Sn Sn Sn Sn Sn Sn Sn Sn Sn Sn Sn Ca Sn Sn Sn Sn Sn, ×4, 21.17, +25.5
Ca Ca Sn Ca Ca Ca Ca Sn Ca Ca Sn Sn Sn Sn Sn Sn Sn Sn Sn Sn Sn Sn Sn Sn Sn Sn Sn Sn, ×4, 21.63, +23.3
Ca Sn Ca Ca Sn Ca Sn Ca Ca Sn Ca Sn Sn Sn Sn Sn Sn Sn Sn Sn Sn Sn Sn Sn Ca Sn Sn Sn, ×4, 21.72, +28.2
Ca Sn Ca Ca Ca Ca Sn Ca Ca Ca Sn Sn Sn Sn Sn Sn Sn Sn Sn Sn Sn Sn Sn Sn Sn Sn Sn Sn, ×4, 21.65, +19.7
Ca Ca Sn Ca Ca Ca Sn Ca Sn Ca Ca Sn Sn Sn Sn Sn Sn Sn Sn Sn Sn Sn Sn Sn Sn Sn Sn Sn, ×4, 21.57, +21.7
Ca Ca Ca Sn Ca Ca Sn Ca Ca Sn Sn Sn Sn Sn Sn Sn Sn Sn Sn Sn Sn Sn Sn Sn Sn Sn Ca Sn, ×4, 21.39, +28.3
Sn Ca Ca Ca Ca Ca Ca Sn Sn Ca Sn Ca Sn Sn Sn Sn Sn Sn Sn Sn Sn Sn Sn Sn Sn Sn Sn Sn, ×4, 21.53, +24.1
Ca Sn Ca Ca Ca Ca Sn Ca Ca Sn Ca Sn Sn Sn Sn Sn Sn Sn Sn Sn Sn Sn Sn Sn Sn Sn Sn Sn, ×4, 21.56, +22.0
Ca Ca Ca Ca Ca Sn Sn Ca Ca Sn Sn Sn Sn Sn Sn Sn Sn Sn Sn Sn Sn Sn Sn Sn Sn Sn Ca Sn, ×4, 21.42, +25.2
Ca Ca Sn Sn Ca Ca Ca Ca Ca Ca Sn Sn Sn Sn Sn Sn Sn Sn Sn Sn Sn Sn Sn Sn Sn Sn Sn Sn, P21, ×2, 21.59, +21.9
Ca Ca Ca Ca Ca Sn Ca Sn Sn Sn Sn Ca Sn Sn Sn Sn Sn Sn Sn Sn Sn Sn Sn Sn Sn Sn Sn Ca, ×4, 21.57, +24.3
Ca Ca Ca Ca Ca Ca Ca Sn Ca Sn Sn Sn Sn Sn Sn Sn Sn Sn Sn Sn Sn Sn Sn Sn Sn Sn Sn Sn, ×4, 21.34, +17.4
Ca Ca Ca Ca Ca Ca Sn Ca Sn Sn Ca Sn Sn Sn Sn Sn Sn Sn Sn Sn Sn Sn Sn Sn Sn Sn Sn Sn, ×4, 21.36, +15.7
Sn Ca Ca Ca Ca Sn Ca Ca Ca Sn Sn Sn Sn Sn Sn Sn Sn Sn Sn Sn Sn Sn Sn Sn Sn Ca Sn Sn, ×4, 21.49, +28.0
Ca Ca Ca Ca Ca Sn Ca Ca Ca Sn Sn Sn Sn Sn Sn Sn Sn Sn Sn Sn Sn Sn Sn Sn Sn Sn Sn Sn, ×4, 21.38, +14.3
Sn Ca Sn Sn Ca Ca Ca Ca Sn Ca Ca Ca Sn Sn Sn Sn Sn Sn Sn Sn Sn Sn Sn Sn Sn Sn Sn Sn, ×4, 21.80, +27.7
Ca Ca Ca Ca Sn Ca Ca Sn Ca Sn Sn Ca Sn Sn Sn Sn Sn Sn Sn Sn Sn Sn Sn Sn Sn Sn Sn Sn, ×4, 21.60, +21.6
Ca Ca Sn Ca Sn Ca Ca Ca Sn Sn Sn Ca Sn Sn Sn Sn Sn Sn Sn Sn Sn Sn Sn Sn Sn Ca Sn Sn, ×4, 21.53, +29.4
Ca Ca Ca Ca Ca Sn Ca Sn Ca Sn Sn Ca Sn Sn Sn Sn Sn Sn Sn Sn Sn Sn Sn Sn Sn Sn Sn Sn, ×4, 21.53, +23.4
Ca Ca Ca Ca Ca Sn Sn Ca Sn Sn Ca Ca Sn Sn Sn Sn Sn Sn Sn Sn Sn Sn Sn Sn Sn Sn Sn Sn, P21, ×2, 21.61, +27.5
Sn Ca Ca Ca Sn Ca Ca Ca Sn Sn Ca Ca Sn Sn Sn Sn Sn Sn Sn Sn Sn Sn Sn Sn Sn Sn Sn Sn, ×4, 21.60, +22.6
Ca Sn Ca Sn Ca Ca Ca Ca Sn Ca Sn Ca Sn Sn Sn Sn Sn Sn Sn Sn Sn Sn Sn Sn Sn Sn Sn Sn, P21, ×2, 21.59, +24.4
Ca Ca Sn Ca Ca Sn Ca Ca Ca Sn Sn Ca Sn Sn Sn Sn Sn Sn Sn Sn Sn Sn Sn Sn Sn Sn Sn Sn, ×4, 21.62, +20.6
Ca Ca Sn Ca Ca Ca Ca Ca Ca Sn Sn Sn Sn Sn Sn Sn Sn Sn Sn Sn Sn Sn Sn Sn Sn Sn Sn Sn, ×4, 21.37, +15.3
Ca Ca Ca Ca Ca Ca Ca Sn Sn Sn Sn Sn Sn Sn Sn Sn Sn Sn Sn Sn Sn Sn Sn Sn Sn Sn Ca Sn, ×4, 21.23, +21.2
Ca Ca Sn Ca Ca Ca Ca Sn Sn Sn Sn Ca Sn Sn Sn Sn Sn Sn Sn Sn Sn Sn Sn Sn Sn Sn Sn Ca, ×4, 21.41, +27.0
Sn Sn Ca Ca Ca Ca Ca Ca Ca Sn Sn Ca Sn Sn Sn Sn Sn Sn Sn Sn Sn Sn Sn Sn Sn Sn Sn Sn, ×4, 21.59, +21.1
Ca Ca Sn Ca Ca Sn Ca Ca Sn Ca Sn Sn Sn Sn Sn Sn Sn Sn Sn Sn Sn Sn Sn Sn Sn Sn Ca Sn, ×4, 21.35, +29.4
Ca Ca Ca Ca Ca Ca Sn Sn Sn Ca Ca Sn Sn Sn Sn Sn Sn Sn Sn Sn Sn Sn Sn Sn Sn Sn Sn Sn, P21, ×2, 21.60, +20.4
Ca Sn Sn Ca Ca Ca Ca Ca Sn Ca Ca Sn Sn Sn Sn Sn Sn Sn Sn Sn Sn Sn Sn Sn Sn Sn Sn Sn, P21, ×2, 21.54, +23.5
Sn Ca Sn Ca Ca Ca Ca Ca Sn Ca Sn Ca Sn Sn Sn Sn Sn Sn Sn Sn Sn Sn Sn Sn Sn Sn Sn Sn, P21, ×2, 21.53, +23.0
Sn Ca Ca Ca Ca Sn Ca Sn Sn Ca Ca Ca Sn Sn Sn Sn Sn Sn Sn Sn Sn Sn Sn Sn Sn Sn Sn Sn, ×4, 21.80, +28.9
Ca Ca Ca Ca Sn Ca Ca Sn Sn Ca Sn Sn Sn Sn Sn Sn Sn Sn Sn Sn Sn Sn Sn Sn Sn Sn Sn Ca, ×4, 21.68, +28.9
Ca Sn Ca Ca Ca Ca Ca Sn Sn Ca Sn Ca Sn Sn Sn Sn Sn Sn Sn Sn Sn Sn Sn Sn Sn Sn Sn Sn, ×4, 21.65, +23.3
Ca Ca Ca Ca Ca Sn Ca Ca Sn Sn Sn Sn Sn Sn Sn Sn Sn Sn Sn Sn Sn Sn Sn Ca Sn Sn Sn Sn, ×4, 21.14, +26.1
Ca Ca Sn Ca Ca Ca Sn Ca Sn Sn Ca Sn Sn Sn Sn Sn Sn Sn Sn Sn Sn Sn Sn Sn Ca Sn Sn Sn, ×4, 21.48, +25.0
Ca Ca Ca Sn Ca Ca Ca Ca Sn Sn Sn Sn Sn Sn Sn Sn Sn Sn Sn Sn Sn Sn Sn Sn Sn Ca Sn Sn, ×4, 21.23, +20.7
Ca Sn Ca Ca Ca Ca Ca Ca Sn Sn Sn Sn Sn Sn Sn Sn Sn Sn Sn Sn Sn Sn Ca Sn Sn Sn Sn Sn, ×4, 21.24, +22.7
Ca Sn Ca Ca Ca Sn Ca Ca Sn Ca Sn Ca Sn Sn Sn Sn Sn Sn Sn Sn Sn Sn Sn Sn Sn Sn Sn Sn, ×4, 21.54, +24.5
Ca Sn Sn Ca Ca Ca Sn Ca Ca Ca Sn Ca Sn Sn Sn Sn Sn Sn Sn Sn Sn Sn Sn Sn Sn Sn Sn Sn, ×4, 21.81, +28.1
Ca Ca Ca Ca Sn Sn Ca Ca Ca Ca Sn Sn Sn Sn Sn Sn Sn Sn Sn Sn Sn Sn Sn Sn Sn Sn Sn Sn, ×4, 21.61, +24.7
Ca Sn Sn Ca Ca Ca Ca Sn Sn Ca Ca Ca Sn Sn Sn Sn Sn Sn Sn Sn Sn Sn Sn Sn Sn Sn Sn Sn, ×4, 21.80, +28.0
Ca Ca Ca Ca Ca Ca Sn Ca Sn Sn Sn Sn Sn Ca Sn Sn Sn Sn Sn Sn Sn Sn Sn Sn Sn Sn Sn Sn, ×4, 21.53, +28.4
Ca Ca Ca Ca Ca Ca Sn Ca Sn Sn Sn Sn Sn Sn Sn Sn Sn Sn Sn Sn Sn Sn Sn Sn Ca Sn Sn Sn, ×4, 21.28, +20.4

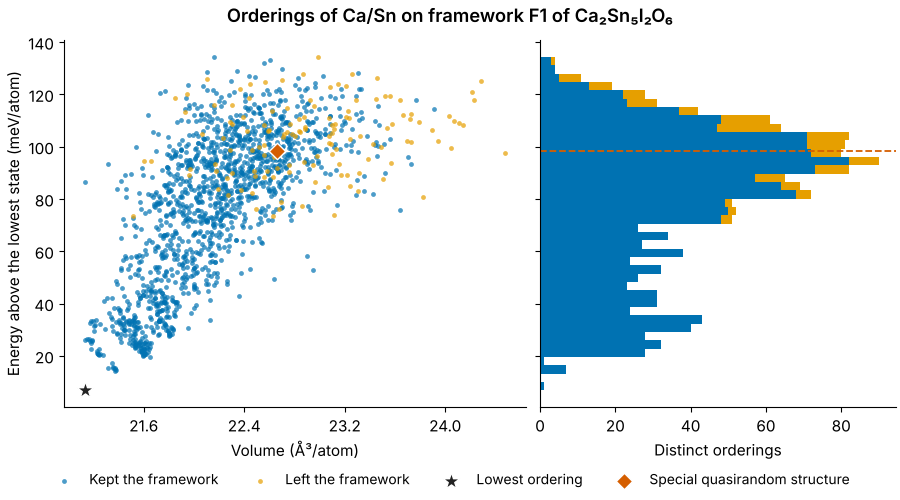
A sample of 1,535 orderings of Ca/Sn in the 60-atom cell of framework F1, weighted towards low energies, lies from +6.8 to +134.3 meV/atom once relaxed. The special quasirandom structure lies at +98.3. In 132 the atoms left the framework.
